# Bound pairs of defects: KRbTa3AuO9, polymorph F1

The nominal charges in KRbTa3AuO9 are K +1, Rb +1, Ta +5, Au +1 and O -2.

Defects of opposite charge attract, and two antisites that undo each other can sit side by side. So the cheapest neutral exchanges or pairs of vacancies were put in one cell and relaxed, the first on its chosen site and the second on the nearest site of its kind. A vacancy near its own interstitial wasn't tried. Such a pair may heal, but where it doesn't it can be much cheaper than the two apart. Such a cell is neutral, but its dipole still meets its images. That is taken away as for two point charges, of the size that the two have when apart, in the static permittivity, and half of it joins the error bar, taken at their nominal charges if those are larger.

The supercell of 120 atoms, the settings of VASP's r²SCAN+rVV10, the formation energy and the crystal's chemical potentials are those of the native point defects. There the perfect cell's energy was −2449.9307 eV, and HSE06's band edges gave E_v = 0.577 eV and a gap of 3.18 eV.

## The K-on-Rb antisite with the Rb-on-K antisite

The two sites are 4.39 Å apart in the perfect crystal. VASP printed this energy after each step of the relaxation, in eV, and then these last iterations.

```
   1 F= -.24496224E+04 E0= -.24496224E+04  d E =-.541717E-32
   1 F= -.24495664E+04 E0= -.24495664E+04  d E =-.244957E+04
   2 F= -.24497443E+04 E0= -.24497443E+04  d E =-.244974E+04
   3 F= -.24497584E+04 E0= -.24497584E+04  d E =-.244976E+04
   4 F= -.24497820E+04 E0= -.24497820E+04  d E =-.244978E+04
   5 F= -.24497819E+04 E0= -.24497819E+04  d E =-.244978E+04
   6 F= -.24497878E+04 E0= -.24497878E+04  d E =-.244979E+04
   7 F= -.24497876E+04 E0= -.24497876E+04  d E =-.244979E+04
   8 F= -.24497896E+04 E0= -.24497896E+04  d E =-.244979E+04
   9 F= -.24497880E+04 E0= -.24497880E+04  d E =-.244979E+04
  10 F= -.24497898E+04 E0= -.24497898E+04  d E =-.244979E+04
   1 F= -.24497894E+04 E0= -.24497894E+04  d E =-.912428E-26

       N       E                     dE             d eps       ncg     rms          rms(c)
...
DAV:   3    -0.244980067557E+04    0.61118E-01   -0.11247E-01  1104   0.965E-01    0.666E-01
DAV:   4    -0.244979216934E+04    0.85062E-02   -0.13172E-01  1168   0.798E-01    0.414E-01
DAV:   5    -0.244979025197E+04    0.19174E-02   -0.26509E-02  1168   0.324E-01    0.208E-01
DAV:   6    -0.244978980737E+04    0.44460E-03   -0.50451E-03   912   0.126E-01    0.121E-01
DAV:   7    -0.244978955050E+04    0.25687E-03   -0.45343E-04   552   0.705E-02    0.722E-02
DAV:   8    -0.244978941703E+04    0.13347E-03   -0.22046E-03   928   0.145E-01
   1 F= -.24497894E+04 E0= -.24497894E+04  d E =-.912428E-26

  free  energy   TOTEN  =     -2449.78941703 eV
  energy  without entropy=    -2449.78941703  energy(sigma->0) =    -2449.78941703
```

With the other k-point the same atoms gave this.

```
   1 F= -.24497796E+04 E0= -.24497796E+04  d E =-.146460E-19
```

Among the native defects, the two relaxed states gave these values.

| State | E_defect − E_perfect (eV) | Far atoms' constant (V) | E_corr (eV) | E_f against the pure elements, at E_F = 0 (eV) |
|---|---|---|---|---|
| K-on-Rb antisite at 0 | 7.856 | 0.000 | 0.000 | −0.07 |
| Rb-on-K antisite at 0 | −7.772 | 0.000 | 0.000 | 0.16 |

The pair's cell lies −2449.7894 − (−2449.9307) = 0.141 eV from the perfect one, and its largest force ended at 0.043 eV/Å. The relaxation and the second sampling of k took 28 min of wall time on 16 CPU cores. Far apart the two are cheapest at charges 0 and 0, where they cost (7.856) + (0.000) + (−7.772) + (0.000) = 0.083 eV, counting each one's difference and its correction. Their binding energy is 0.083 − (0.141) = −0.06 ± 0.01 eV, where a positive value means that they attract. The error bar covers the k-points, the corrections and the three relaxations, and leaves out strain between images and the functional. An exchange adds and removes nothing, so the pair costs 0.14 eV under any conditions.

## The Au-on-K antisite with the K-on-Au antisite

The two sites are 3.66 Å apart in the perfect crystal. VASP printed this energy after each step of the relaxation, in eV, and then these last iterations.

```
   1 F= -.24449805E+04 E0= -.24449805E+04  d E =-.254129E-11
   1 F= -.24471536E+04 E0= -.24471536E+04  d E =-.244715E+04
   2 F= -.24476367E+04 E0= -.24476367E+04  d E =-.244764E+04
   3 F= -.24479602E+04 E0= -.24479602E+04  d E =-.244796E+04
   4 F= -.24482004E+04 E0= -.24482004E+04  d E =-.244820E+04
   5 F= -.24484245E+04 E0= -.24484245E+04  d E =-.244842E+04
   6 F= -.24486209E+04 E0= -.24486209E+04  d E =-.244862E+04
   7 F= -.24487058E+04 E0= -.24487058E+04  d E =-.244871E+04
   8 F= -.24484744E+04 E0= -.24484744E+04  d E =-.244847E+04
   9 F= -.24488817E+04 E0= -.24488817E+04  d E =-.244888E+04
  10 F= -.24489220E+04 E0= -.24489220E+04  d E =-.244892E+04
  11 F= -.24491058E+04 E0= -.24491058E+04  d E =-.244911E+04
  12 F= -.24490952E+04 E0= -.24490952E+04  d E =-.244910E+04
  13 F= -.24491955E+04 E0= -.24491955E+04  d E =-.244920E+04
  14 F= -.24491903E+04 E0= -.24491903E+04  d E =-.244919E+04
  15 F= -.24492276E+04 E0= -.24492276E+04  d E =-.244923E+04
  16 F= -.24492287E+04 E0= -.24492287E+04  d E =-.244923E+04
  17 F= -.24492430E+04 E0= -.24492430E+04  d E =-.244924E+04
  18 F= -.24492433E+04 E0= -.24492433E+04  d E =-.244924E+04
  19 F= -.24492471E+04 E0= -.24492471E+04  d E =-.244925E+04
  20 F= -.24492472E+04 E0= -.24492472E+04  d E =-.244925E+04
  21 F= -.24492489E+04 E0= -.24492489E+04  d E =-.244925E+04
   1 F= -.24492481E+04 E0= -.24492481E+04  d E =-.280779E-33

       N       E                     dE             d eps       ncg     rms          rms(c)
...
DAV:   3    -0.244925500286E+04    0.62418E-01   -0.17552E-01  1120   0.108E+00    0.715E-01
DAV:   4    -0.244925125098E+04    0.37519E-02   -0.11461E-01  1064   0.695E-01    0.446E-01
DAV:   5    -0.244924894174E+04    0.23092E-02   -0.22848E-02  1144   0.305E-01    0.215E-01
DAV:   6    -0.244924848939E+04    0.45234E-03   -0.38430E-03   920   0.115E-01    0.129E-01
DAV:   7    -0.244924812258E+04    0.36681E-03   -0.70243E-04   600   0.871E-02    0.617E-02
DAV:   8    -0.244924807341E+04    0.49171E-04   -0.20532E-03   840   0.111E-01
   1 F= -.24492481E+04 E0= -.24492481E+04  d E =-.280779E-33

  free  energy   TOTEN  =     -2449.24807341 eV
  energy  without entropy=    -2449.24807341  energy(sigma->0) =    -2449.24807341
```

With the other k-point the same atoms gave this.

```
   1 F= -.24492364E+04 E0= -.24492364E+04  d E =-.413832E-13
```

Among the native defects, the two relaxed states gave these values.

| State | E_defect − E_perfect (eV) | Far atoms' constant (V) | E_corr (eV) | E_f against the pure elements, at E_F = 0 (eV) |
|---|---|---|---|---|
| Au-on-K antisite at 0 | −40.290 | 0.000 | 0.000 | 4.38 |
| K-on-Au antisite at 0 | 41.437 | 0.000 | 0.000 | −3.24 |

The pair's cell lies −2449.2481 − (−2449.9307) = 0.683 eV from the perfect one, and its largest force ended at 0.063 eV/Å. The relaxation and the second sampling of k took 52 min of wall time on 16 CPU cores. Far apart the two are cheapest at charges 0 and 0, where they cost (−40.290) + (0.000) + (41.437) + (0.000) = 1.148 eV, counting each one's difference and its correction. Their binding energy is 1.148 − (0.683) = 0.47 ± 0.01 eV, where a positive value means that they attract. The error bar covers the k-points, the corrections and the three relaxations, and leaves out strain between images and the functional. An exchange adds and removes nothing, so the pair costs 0.68 eV under any conditions.

## The Au-on-Rb antisite with the Rb-on-Au antisite

The two sites are 3.49 Å apart in the perfect crystal. VASP printed this energy after each step of the relaxation, in eV, and then these last iterations.

```
   1 F= -.24431729E+04 E0= -.24431729E+04  d E =-.113300E-16
   1 F= -.24463186E+04 E0= -.24463186E+04  d E =-.244632E+04
   2 F= -.24471331E+04 E0= -.24471331E+04  d E =-.244713E+04
   3 F= -.24476862E+04 E0= -.24476862E+04  d E =-.244769E+04
   4 F= -.24481682E+04 E0= -.24481682E+04  d E =-.244817E+04
   5 F= -.24484661E+04 E0= -.24484661E+04  d E =-.244847E+04
   6 F= -.24487150E+04 E0= -.24487150E+04  d E =-.244871E+04
   7 F= -.24489363E+04 E0= -.24489363E+04  d E =-.244894E+04
   8 F= -.24489985E+04 E0= -.24489985E+04  d E =-.244900E+04
   9 F= -.24490671E+04 E0= -.24490671E+04  d E =-.244907E+04
  10 F= -.24490069E+04 E0= -.24490069E+04  d E =-.244901E+04
  11 F= -.24492121E+04 E0= -.24492121E+04  d E =-.244921E+04
  12 F= -.24491959E+04 E0= -.24491959E+04  d E =-.244920E+04
  13 F= -.24492866E+04 E0= -.24492866E+04  d E =-.244929E+04
  14 F= -.24492787E+04 E0= -.24492787E+04  d E =-.244928E+04
  15 F= -.24493016E+04 E0= -.24493016E+04  d E =-.244930E+04
  16 F= -.24493011E+04 E0= -.24493011E+04  d E =-.244930E+04
  17 F= -.24493065E+04 E0= -.24493065E+04  d E =-.244931E+04
  18 F= -.24493063E+04 E0= -.24493063E+04  d E =-.244931E+04
  19 F= -.24493094E+04 E0= -.24493094E+04  d E =-.244931E+04
  20 F= -.24493088E+04 E0= -.24493088E+04  d E =-.244931E+04
  21 F= -.24493112E+04 E0= -.24493112E+04  d E =-.244931E+04
  22 F= -.24493099E+04 E0= -.24493099E+04  d E =-.244931E+04
   1 F= -.24493123E+04 E0= -.24493123E+04  d E =-.213720E-31
   1 F= -.24492805E+04 E0= -.24492805E+04  d E =-.403462E-33
   1 F= -.24493122E+04 E0= -.24493122E+04  d E =-.511229E-31

       N       E                     dE             d eps       ncg     rms          rms(c)
...
DAV:   6    -0.244932710628E+04    0.13402E-01   -0.17204E-01   944   0.723E-01    0.758E-01
DAV:   7    -0.244931715890E+04    0.99474E-02   -0.26514E-02  1168   0.432E-01    0.396E-01
DAV:   8    -0.244931349013E+04    0.36688E-02   -0.48204E-02  1264   0.583E-01    0.262E-01
DAV:   9    -0.244931287771E+04    0.61242E-03   -0.10444E-02   968   0.190E-01    0.225E-01
DAV:  10    -0.244931232669E+04    0.55102E-03   -0.64464E-03   872   0.136E-01    0.995E-02
DAV:  11    -0.244931221718E+04    0.10951E-03   -0.61780E-04   592   0.654E-02
   1 F= -.24493122E+04 E0= -.24493122E+04  d E =-.511229E-31

  free  energy   TOTEN  =     -2449.31221718 eV
  energy  without entropy=    -2449.31221718  energy(sigma->0) =    -2449.31221718
```

With the other k-point the same atoms gave this.

```
   1 F= -.24493013E+04 E0= -.24493013E+04  d E =-.129399E-13
```

Among the native defects, the two relaxed states gave these values.

| State | E_defect − E_perfect (eV) | Far atoms' constant (V) | E_corr (eV) | E_f against the pure elements, at E_F = 0 (eV) |
|---|---|---|---|---|
| Au-on-Rb antisite at 0 | −32.441 | 0.000 | 0.000 | 4.30 |
| Rb-on-Au antisite at 0 | 33.781 | 0.000 | 0.000 | −2.96 |

The pair's cell lies −2449.3122 − (−2449.9307) = 0.618 eV from the perfect one, and its largest force ended at 0.044 eV/Å. The relaxation and the second sampling of k took 34 min of wall time on 16 CPU cores. Far apart the two are cheapest at charges 0 and 0, where they cost (−32.441) + (0.000) + (33.781) + (0.000) = 1.340 eV, counting each one's difference and its correction. Their binding energy is 1.340 − (0.618) = 0.72 ± 0.02 eV, where a positive value means that they attract. The error bar covers the k-points, the corrections and the three relaxations, and leaves out strain between images and the functional. An exchange adds and removes nothing, so the pair costs 0.62 eV under any conditions.

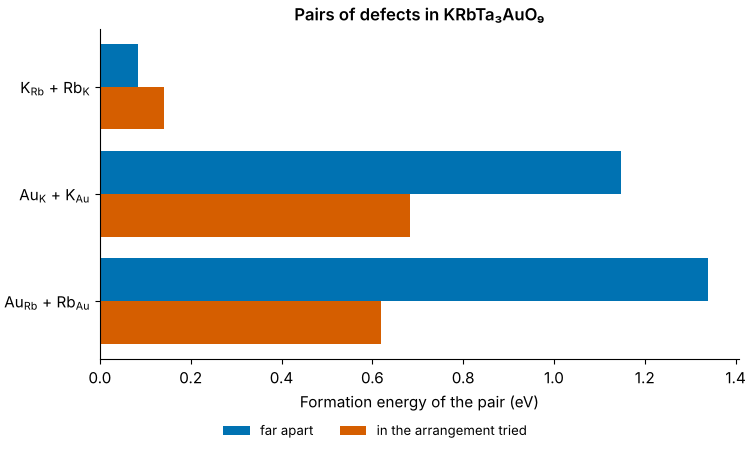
Each neutral pair's formation energy with its two defects far apart, and with the second on the nearest site of its kind to the first one's chosen site, which needn't be the closest pair in the crystal. The difference is their binding energy. A subscript is the site.

One arrangement of each pair was tried: the first defect on its chosen site, and the second on the nearest to that, which needn't be its own best. Another may bind more strongly.
